# The search for the structures of CsNa5O3

The nominal charges in CsNa5O3 are Cs +1, Na +1 and O -2. A search relaxed 31496 starts, in cells of up to 63 atoms, and found 2320 distinct states, numbered from the lowest. These energies come from a learned interatomic potential, not from DFT, and are for static structures at zero pressure. They are in meV per atom above the lowest state. A structure is given by its space group, its conventional cell in Å and degrees, and one atom of each site, with its Wyckoff position and fractional coordinates. Wave vectors and meshes refer to the primitive cell that was calculated, which isn't always the one printed. An atom's neighbours are those within 1.2 times the distance of its nearest, with each distance scaled by the two atoms' covalent radii, and any within the sum of those radii.

## The course of the search

Of the states, 17 lie within 5 meV/atom of the lowest, 30 within 10, 185 within 25, 772 within 50 and 1938 within 100. After the first search, 3 more lineages each began from starts of their own, and then all were merged. Before the merger the first search ended at 0.0 meV/atom, and the others at +2.9, +2.9 and 0.0. No start reached the lowest state directly: it came from changing or reordering another. Within 50 meV/atom of it, starts reached 772 states, 400 of them only once and 117 twice. By the Chao1 estimate about 676 more in that range were missed.

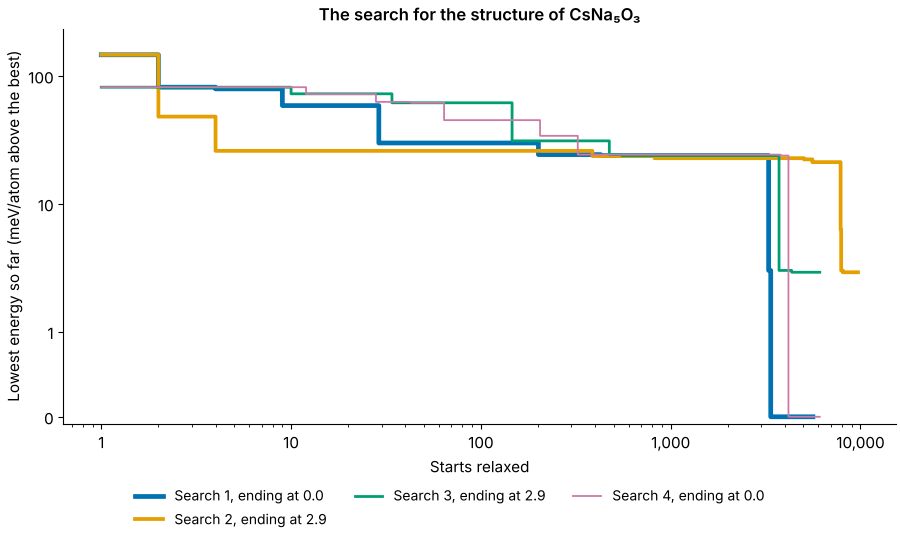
The lowest energy against the number of starts in 4 independent searches, which ended at 0.0, 2.9, 2.9 and 0.0 meV/atom above the lowest state. They were then merged, and 3,960 more starts, not shown, found nothing lower. The energy axis is linear up to 1 meV/atom and logarithmic above.

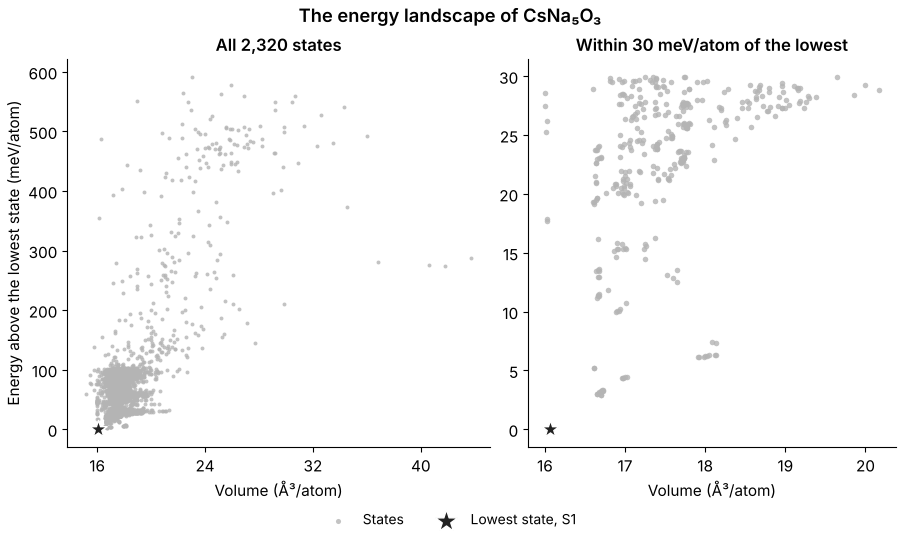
The energy and volume of the 2,320 states that the search relaxed fully, of which 349 lie within 30 meV/atom of the lowest. The lowest, S1, has space group P4/nmm and 16.06 Å³/atom. Only the lower starts were followed to the end, so high states are under-counted.

## The low-lying structures

S1, with 18 atoms in the cell that was calculated:
P4/nmm (origin choice 1); a 3.890, b 3.890, c 19.106, α 90.0, β 90.0, γ 90.0
Cs 2c 0.500 0.000 0.574
Na 4f 0.500 0.500 0.856
Na 2a 0.500 0.500 0.000
Na 4f 0.500 0.500 0.713
O 2c 0.000 0.500 0.928
O 2c 0.000 0.500 0.642
O 2c 0.500 0.000 0.784
Cs has 4 O at 3.05 Å; Na has 4 O at 2.37–2.38 Å.
Volume 16.06 Å³/atom. Energy 0.0 meV/atom.
By those neighbours, the Cs polyhedra share corners and edges with one another and form sheets; the Na polyhedra share corners and edges with one another and form sheets. All the bonds between cations and anions together form sheets.

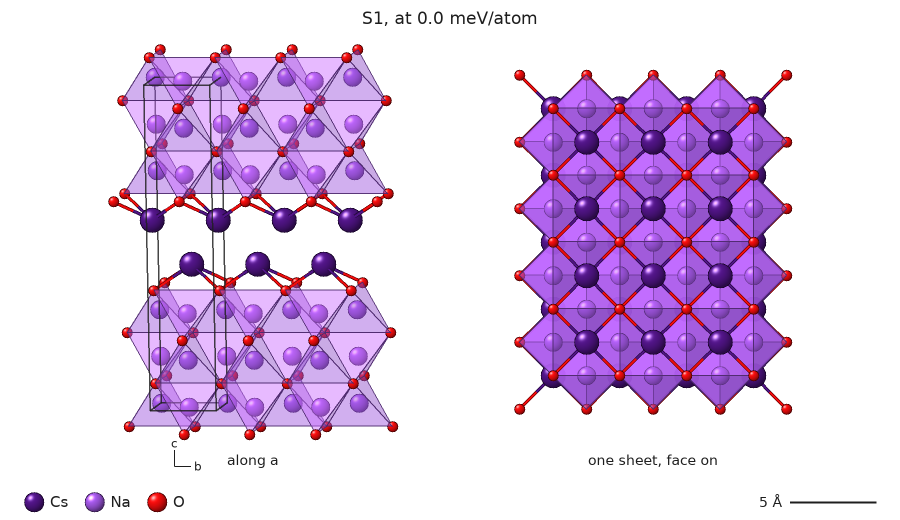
S1, at 0.0 meV/atom, seen along a (left) and as one sheet, face on (right), with its conventional cell outlined. Polyhedra are drawn round Na.

S2, with 18 atoms in the cell that was calculated:
R-3m; a 3.915, b 3.915, c 67.938, α 90.0, β 90.0, γ 120.0
Cs 6c 0.667 0.333 0.027
Na 6c 0.667 0.333 0.178
Na 6c 0.333 0.667 0.201
Na 6c 0.333 0.667 0.271
Na 6c 0.000 0.000 0.225
Na 6c 0.667 0.333 0.248
O 6c 0.333 0.667 0.236
O 6c 0.667 0.333 0.143
O 6c 0.667 0.333 0.283
Cs has 3 O at 2.76 Å; Na has 4 O at 2.36–2.40 Å.
Volume 16.70 Å³/atom. Energy +2.9 meV/atom.
By those neighbours, the Cs polyhedra share corners with one another and form sheets; the Na polyhedra share corners and edges with one another and form sheets. All the bonds between cations and anions together form sheets.

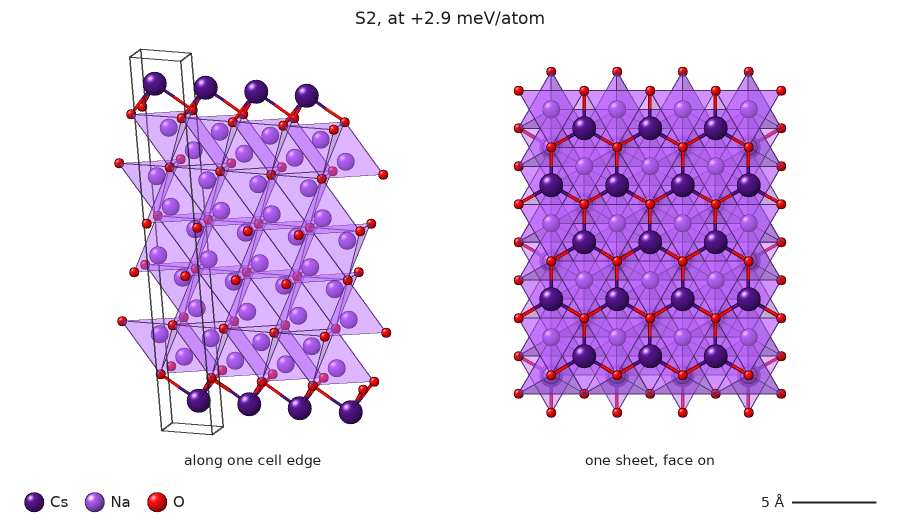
S2, at +2.9 meV/atom, seen along one cell edge (left) and as one sheet, face on (right), with its smallest cell outlined. Polyhedra are drawn round Na where four to nine neighbours enclose it.

S3, with 18 atoms in the cell that was calculated:
P-1; a 3.913, b 3.915, c 22.742, α 85.5, β 85.4, γ 60.0
Cs 2i 0.700 0.211 0.419
Na 2i 0.155 0.657 0.035
Na 2i 0.467 0.970 0.104
Na 2i 0.778 0.283 0.174
Na 2i 0.089 0.596 0.244
Na 2i 0.400 0.909 0.313
O 2i 0.055 0.565 0.349
O 2i 0.811 0.313 0.070
O 2i 0.433 0.940 0.209
Cs has 3 O at 2.76 Å; Na has 4 O at 2.36–2.40 Å.
Volume 16.70 Å³/atom. Energy +2.9 meV/atom.
By those neighbours, the Cs polyhedra share corners with one another and form sheets; the Na polyhedra share corners and edges with one another and form sheets. All the bonds between cations and anions together form sheets.

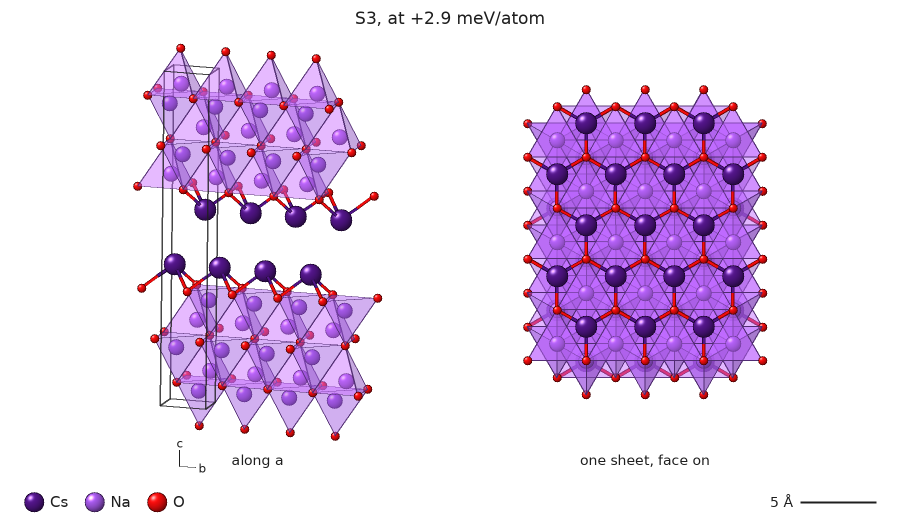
S3, at +2.9 meV/atom, seen along a (left) and as one sheet, face on (right), with its conventional cell outlined. Polyhedra are drawn round Na.

S4, with 18 atoms in the cell that was calculated:
P-3m1; a 3.915, b 3.915, c 22.586, α 90.0, β 90.0, γ 120.0
Cs 2d 0.333 0.667 0.080
Na 2d 0.667 0.333 0.465
Na 2c 0.000 0.000 0.395
Na 2d 0.333 0.667 0.325
Na 2d 0.667 0.333 0.255
Na 2c 0.000 0.000 0.186
O 2d 0.667 0.333 0.150
O 2d 0.333 0.667 0.430
O 2c 0.000 0.000 0.290
Cs has 3 O at 2.76 Å; Na has 4 O at 2.36–2.40 Å.
Volume 16.66 Å³/atom. Energy +3.0 meV/atom.
By those neighbours, the Cs polyhedra share corners with one another and form sheets; the Na polyhedra share corners and edges with one another and form sheets. All the bonds between cations and anions together form sheets.

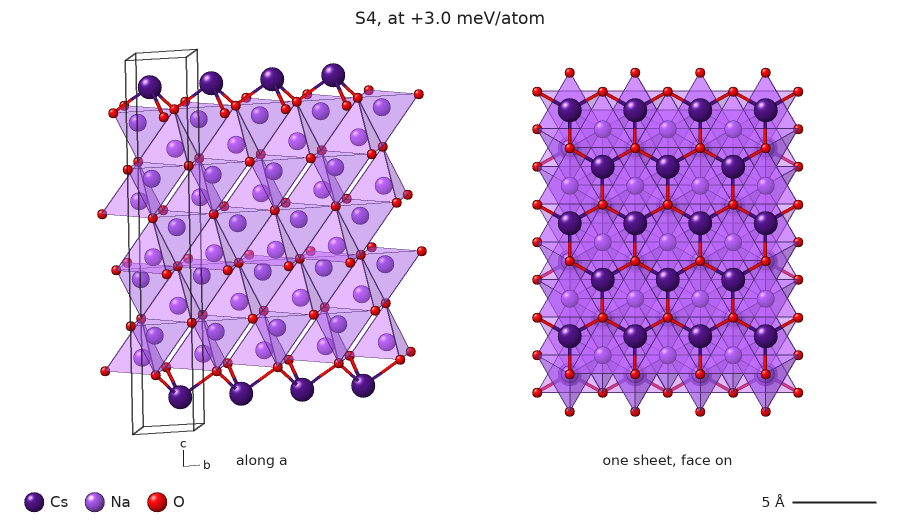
S4, at +3.0 meV/atom, seen along a (left) and as one sheet, face on (right), with its conventional cell outlined. Polyhedra are drawn round Na.

S5, with 18 atoms in the cell that was calculated:
C2/m; a 6.781, b 3.916, c 22.574, α 90.0, β 90.4, γ 90.0
Cs 4i 0.676 0.000 0.421
Na 4i 0.666 0.000 0.965
Na 4i 0.997 0.000 0.895
Na 4i 0.992 0.000 0.686
Na 4i 0.329 0.000 0.825
Na 4i 0.661 0.000 0.755
O 4i 0.995 0.000 0.790
O 4i 0.669 0.000 0.070
O 4i 0.658 0.000 0.650
Cs has 3 O at 2.76 Å; Na has 4 O at 2.36–2.40 Å.
Volume 16.65 Å³/atom. Energy +3.0 meV/atom.
By those neighbours, the Cs polyhedra share corners with one another and form sheets; the Na polyhedra share corners and edges with one another and form sheets. All the bonds between cations and anions together form sheets.

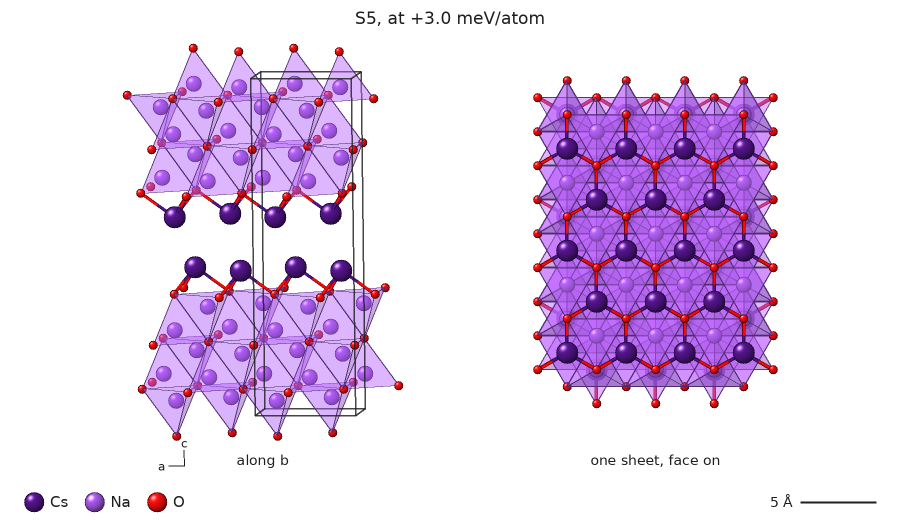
S5, at +3.0 meV/atom, seen along b (left) and as one sheet, face on (right), with its conventional cell outlined. Polyhedra are drawn round Na.

S6, with 18 atoms in the cell that was calculated:
P-1; a 3.914, b 3.915, c 22.609, α 89.5, β 89.3, γ 60.0
Cs 2i 0.310 0.823 0.420
Na 2i 0.664 0.166 0.035
Na 2i 0.994 0.497 0.105
Na 2i 0.323 0.829 0.175
Na 2i 0.652 0.160 0.245
Na 2i 0.981 0.492 0.314
O 2i 0.646 0.157 0.350
O 2i 0.329 0.831 0.070
O 2i 0.987 0.494 0.209
Cs has 3 O at 2.76–2.77 Å; Na has 4 O at 2.36–2.40 Å.
Volume 16.67 Å³/atom. Energy +3.1 meV/atom.
By those neighbours, the Cs polyhedra share corners with one another and form sheets; the Na polyhedra share corners and edges with one another and form sheets. All the bonds between cations and anions together form sheets.

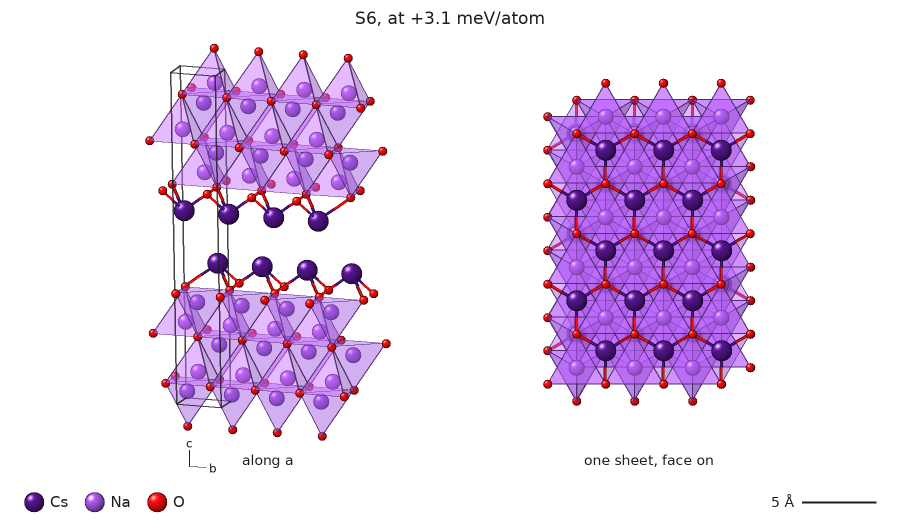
S6, at +3.1 meV/atom, seen along a (left) and as one sheet, face on (right), with its conventional cell outlined. Polyhedra are drawn round Na.

S7, with 18 atoms in the cell that was calculated:
C2/m; a 6.779, b 3.916, c 22.613, α 90.0, β 91.1, γ 90.0
Cs 4i 0.307 0.000 0.580
Na 4i 0.664 0.000 0.965
Na 4i 0.992 0.000 0.895
Na 4i 0.321 0.000 0.825
Na 4i 0.650 0.000 0.755
Na 4i 0.979 0.000 0.686
O 4i 0.644 0.000 0.650
O 4i 0.328 0.000 0.930
O 4i 0.985 0.000 0.791
Cs has 3 O at 2.76–2.77 Å; Na has 4 O at 2.36–2.40 Å.
Volume 16.67 Å³/atom. Energy +3.1 meV/atom.
By those neighbours, the Cs polyhedra share corners with one another and form sheets; the Na polyhedra share corners and edges with one another and form sheets. All the bonds between cations and anions together form sheets.

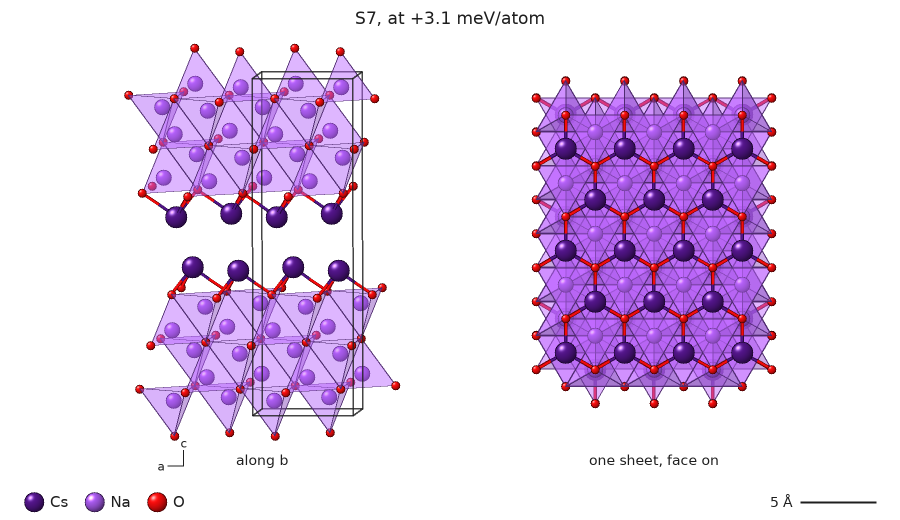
S7, at +3.1 meV/atom, seen along b (left) and as one sheet, face on (right), with its conventional cell outlined. Polyhedra are drawn round Na.

S8, with 18 atoms in the cell that was calculated:
P-1; a 3.913, b 3.914, c 22.731, α 86.7, β 86.6, γ 60.1
Cs 2i 0.232 0.748 0.919
Na 2i 0.658 0.160 0.535
Na 2i 0.975 0.480 0.604
Na 2i 0.291 0.799 0.674
Na 2i 0.607 0.118 0.744
Na 2i 0.924 0.437 0.813
O 2i 0.582 0.096 0.849
O 2i 0.316 0.820 0.570
O 2i 0.949 0.459 0.709
Cs has 3 O at 2.76–2.77 Å; Na has 4 O at 2.36–2.40 Å.
Volume 16.72 Å³/atom. Energy +3.2 meV/atom.
By those neighbours, the Cs polyhedra share corners with one another and form sheets; the Na polyhedra share corners and edges with one another and form sheets. All the bonds between cations and anions together form sheets.

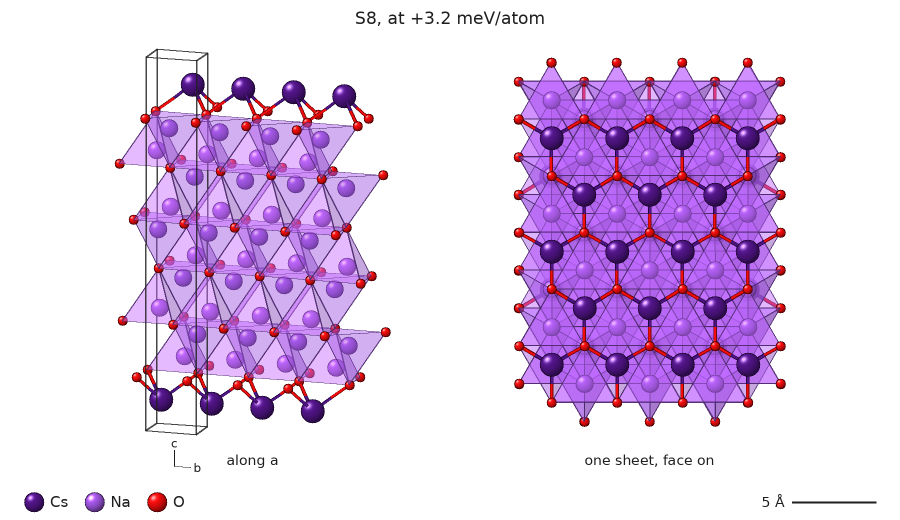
S8, at +3.2 meV/atom, seen along a (left) and as one sheet, face on (right), with its conventional cell outlined. Polyhedra are drawn round Na.

S9, with 18 atoms in the cell that was calculated:
C2/m; a 6.777, b 3.916, c 22.661, α 90.0, β 91.9, γ 90.0
Cs 4i 0.712 0.000 0.419
Na 4i 0.338 0.000 0.035
Na 4i 0.012 0.000 0.104
Na 4i 0.687 0.000 0.174
Na 4i 0.361 0.000 0.244
Na 4i 0.035 0.000 0.313
O 4i 0.372 0.000 0.349
O 4i 0.675 0.000 0.070
O 4i 0.024 0.000 0.209
Cs has 3 O at 2.76–2.77 Å; Na has 4 O at 2.36–2.40 Å.
Volume 16.70 Å³/atom. Energy +3.3 meV/atom.
By those neighbours, the Cs polyhedra share corners with one another and form sheets; the Na polyhedra share corners and edges with one another and form sheets. All the bonds between cations and anions together form sheets.

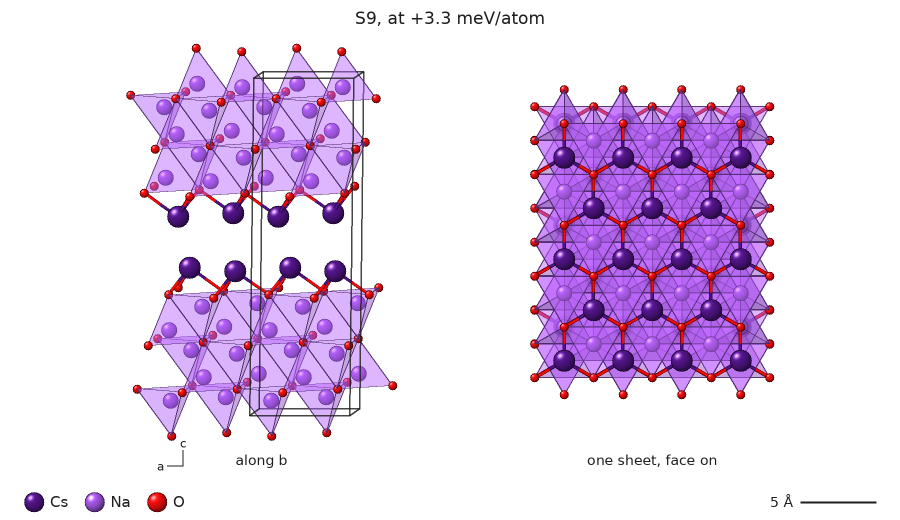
S9, at +3.3 meV/atom, seen along b (left) and as one sheet, face on (right), with its conventional cell outlined. Polyhedra are drawn round Na.

S10, with 18 atoms in the cell that was calculated:
P-1; a 3.913, b 3.913, c 22.725, α 86.9, β 87.0, γ 60.1
Cs 2i 0.249 0.753 0.581
Na 2i 0.840 0.341 0.965
Na 2i 0.520 0.022 0.896
Na 2i 0.201 0.702 0.826
Na 2i 0.881 0.384 0.756
Na 2i 0.561 0.065 0.687
O 2i 0.902 0.406 0.651
O 2i 0.180 0.681 0.930
O 2i 0.541 0.043 0.791
Cs has 3 O at 2.76–2.77 Å; Na has 4 O at 2.36–2.40 Å.
Volume 16.72 Å³/atom. Energy +3.3 meV/atom.
By those neighbours, the Cs polyhedra share corners with one another and form sheets; the Na polyhedra share corners and edges with one another and form sheets. All the bonds between cations and anions together form sheets.

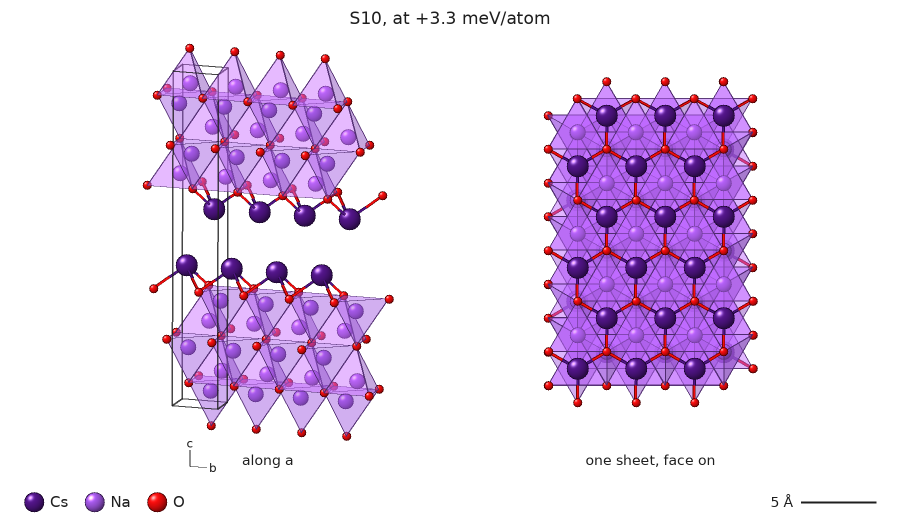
S10, at +3.3 meV/atom, seen along a (left) and as one sheet, face on (right), with its conventional cell outlined. Polyhedra are drawn round Na.

S11, with 18 atoms in the cell that was calculated:
C2/m; a 6.776, b 3.917, c 22.722, α 90.0, β 93.1, γ 90.0
Cs 4i 0.760 0.000 0.581
Na 4i 0.161 0.000 0.965
Na 4i 0.482 0.000 0.896
Na 4i 0.803 0.000 0.826
Na 4i 0.124 0.000 0.756
Na 4i 0.445 0.000 0.687
O 4i 0.105 0.000 0.652
O 4i 0.822 0.000 0.930
O 4i 0.464 0.000 0.791
Cs has 3 O at 2.76–2.77 Å; Na has 4 O at 2.36–2.40 Å.
Volume 16.73 Å³/atom. Energy +3.3 meV/atom.
By those neighbours, the Cs polyhedra share corners with one another and form sheets; the Na polyhedra share corners and edges with one another and form sheets. All the bonds between cations and anions together form sheets.

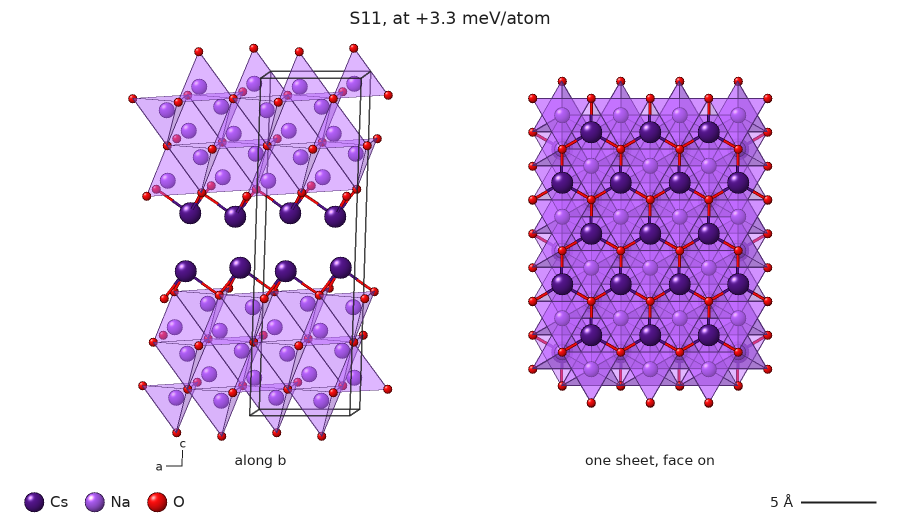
S11, at +3.3 meV/atom, seen along b (left) and as one sheet, face on (right), with its conventional cell outlined. Polyhedra are drawn round Na.

S12, with 18 atoms in the cell that was calculated:
C2/m; a 6.776, b 3.915, c 22.704, α 90.0, β 92.3, γ 90.0
Cs 4i 0.223 0.000 0.919
Na 4i 0.162 0.000 0.465
Na 4i 0.486 0.000 0.396
Na 4i 0.457 0.000 0.187
Na 4i 0.809 0.000 0.326
Na 4i 0.133 0.000 0.256
O 4i 0.471 0.000 0.291
O 4i 0.176 0.000 0.570
O 4i 0.119 0.000 0.151
Cs has 3 O at 2.76–2.77 Å; Na has 4 O at 2.36–2.40 Å.
Volume 16.72 Å³/atom. Energy +3.3 meV/atom.
By those neighbours, the Cs polyhedra share corners with one another and form sheets; the Na polyhedra share corners and edges with one another and form sheets. All the bonds between cations and anions together form sheets.

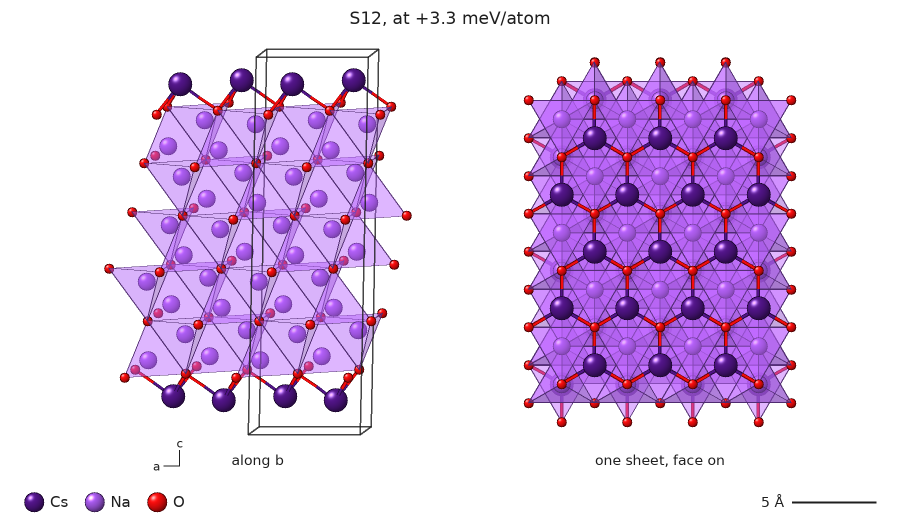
S12, at +3.3 meV/atom, seen along b (left) and as one sheet, face on (right), with its conventional cell outlined. Polyhedra are drawn round Na.

S13, with 18 atoms in the cell that was calculated:
C2/m; a 6.777, b 3.914, c 23.066, α 90.0, β 93.6, γ 90.0
Cs 4i 0.077 0.000 0.587
Na 4i 0.826 0.000 0.966
Na 4i 0.477 0.000 0.897
Na 4i 0.129 0.000 0.828
Na 4i 0.781 0.000 0.760
Na 4i 0.433 0.000 0.692
O 4i 0.759 0.000 0.656
O 4i 0.152 0.000 0.931
O 4i 0.455 0.000 0.794
Cs has 3 O at 2.76 Å; Na has 4 O at 2.36–2.40 Å.
Volume 16.96 Å³/atom. Energy +4.3 meV/atom.
By those neighbours, the Cs polyhedra share corners with one another and form sheets; the Na polyhedra share corners and edges with one another and form sheets. All the bonds between cations and anions together form sheets.

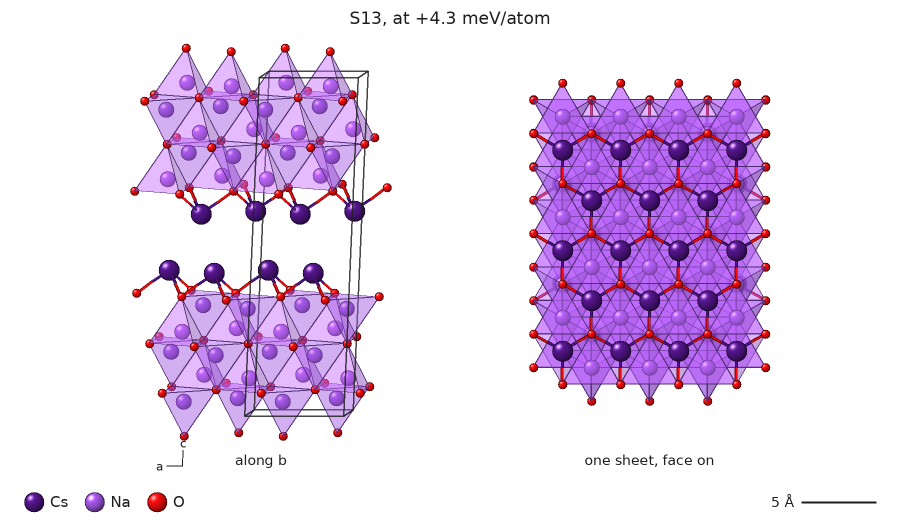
S13, at +4.3 meV/atom, seen along b (left) and as one sheet, face on (right), with its conventional cell outlined. Polyhedra are drawn round Na.

S14, with 18 atoms in the cell that was calculated:
P-1; a 3.913, b 3.914, c 23.108, α 89.0, β 85.7, γ 60.0
Cs 2i 0.616 0.402 0.412
Na 2i 0.149 0.672 0.034
Na 2i 0.446 0.017 0.103
Na 2i 0.743 0.363 0.172
Na 2i 0.040 0.707 0.240
Na 2i 0.338 0.052 0.308
O 2i 0.986 0.724 0.343
O 2i 0.797 0.345 0.069
O 2i 0.392 0.035 0.206
Cs has 3 O at 2.76–2.77 Å; Na has 4 O at 2.36–2.40 Å.
Volume 16.98 Å³/atom. Energy +4.3 meV/atom.
By those neighbours, the Cs polyhedra share corners with one another and form sheets; the Na polyhedra share corners and edges with one another and form sheets. All the bonds between cations and anions together form sheets.

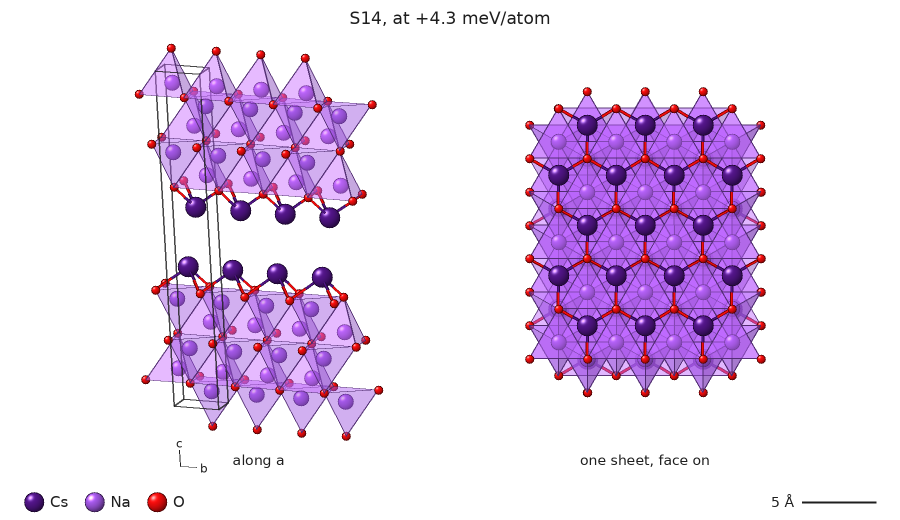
S14, at +4.3 meV/atom, seen along a (left) and as one sheet, face on (right), with its conventional cell outlined. Polyhedra are drawn round Na.

S15, with 18 atoms in the cell that was calculated:
P-1; a 3.913, b 3.914, c 23.100, α 86.7, β 86.4, γ 60.0
Cs 2i 0.055 0.579 0.412
Na 2i 0.824 0.326 0.034
Na 2i 0.472 0.978 0.103
Na 2i 0.120 0.629 0.171
Na 2i 0.768 0.282 0.240
Na 2i 0.417 0.934 0.308
O 2i 0.741 0.261 0.343
O 2i 0.148 0.652 0.068
O 2i 0.444 0.956 0.205
Cs has 3 O at 2.76–2.77 Å; Na has 4 O at 2.36–2.40 Å.
Volume 16.98 Å³/atom. Energy +4.4 meV/atom.
By those neighbours, the Cs polyhedra share corners with one another and form sheets; the Na polyhedra share corners and edges with one another and form sheets. All the bonds between cations and anions together form sheets.

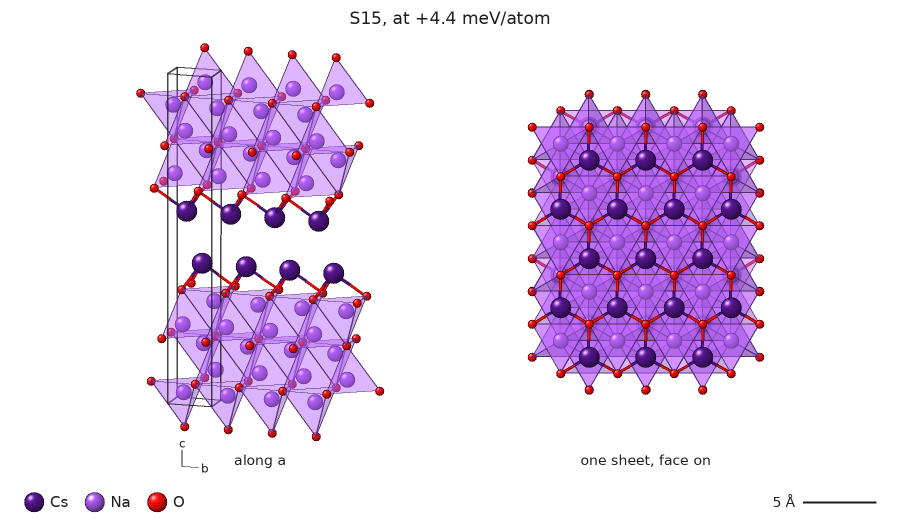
S15, at +4.4 meV/atom, seen along a (left) and as one sheet, face on (right), with its conventional cell outlined. Polyhedra are drawn round Na.

S16, with 18 atoms in the cell that was calculated:
P-1; a 3.913, b 3.914, c 23.149, α 86.2, β 85.4, γ 60.0
Cs 2i 0.517 0.578 0.412
Na 2i 0.321 0.326 0.034
Na 2i 0.963 0.978 0.103
Na 2i 0.604 0.629 0.171
Na 2i 0.246 0.281 0.240
Na 2i 0.888 0.933 0.308
O 2i 0.209 0.260 0.343
O 2i 0.642 0.652 0.068
O 2i 0.925 0.955 0.205
Cs has 3 O at 2.76–2.77 Å; Na has 4 O at 2.36–2.40 Å.
Volume 17.00 Å³/atom. Energy +4.4 meV/atom.
By those neighbours, the Cs polyhedra share corners with one another and form sheets; the Na polyhedra share corners and edges with one another and form sheets. All the bonds between cations and anions together form sheets.

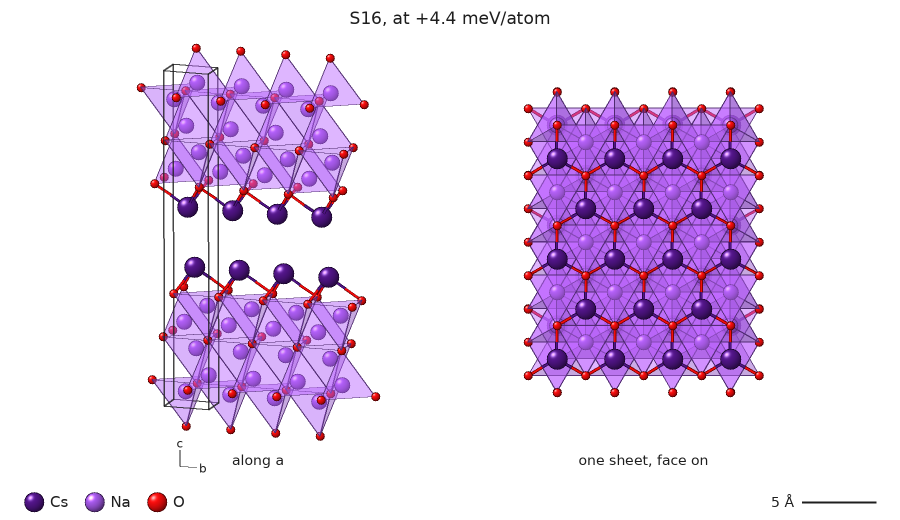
S16, at +4.4 meV/atom, seen along a (left) and as one sheet, face on (right), with its conventional cell outlined. Polyhedra are drawn round Na.

S17, with 18 atoms in the cell that was calculated:
C2/m; a 6.777, b 3.914, c 23.204, α 90.0, β 95.3, γ 90.0
Cs 4i 0.036 0.000 0.589
Na 4i 0.822 0.000 0.966
Na 4i 0.468 0.000 0.898
Na 4i 0.112 0.000 0.829
Na 4i 0.757 0.000 0.761
Na 4i 0.403 0.000 0.693
O 4i 0.725 0.000 0.658
O 4i 0.145 0.000 0.932
O 4i 0.435 0.000 0.795
Cs has 3 O at 2.76 Å; Na has 4 O at 2.36–2.40 Å.
Volume 17.02 Å³/atom. Energy +4.4 meV/atom.
By those neighbours, the Cs polyhedra share corners with one another and form sheets; the Na polyhedra share corners and edges with one another and form sheets. All the bonds between cations and anions together form sheets.

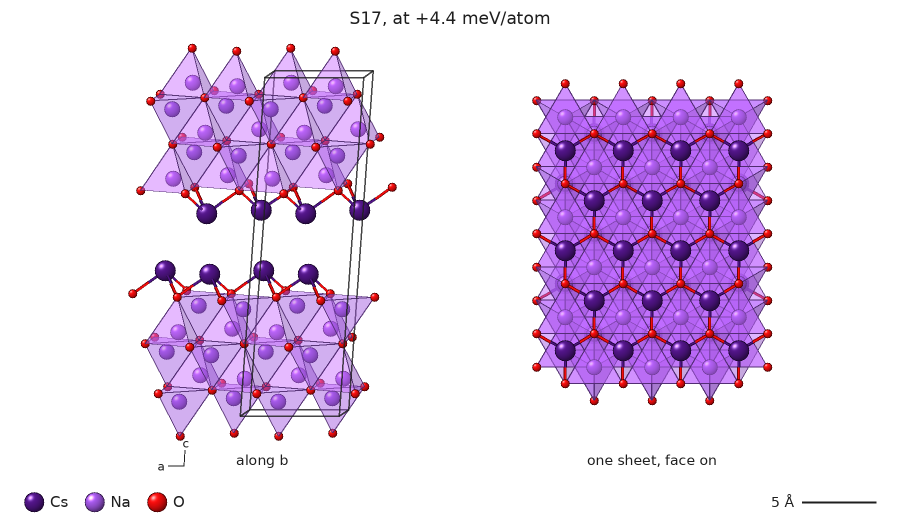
S17, at +4.4 meV/atom, seen along b (left) and as one sheet, face on (right), with its conventional cell outlined. Polyhedra are drawn round Na.

S18, with 18 atoms in the cell that was calculated:
P21/m; a 3.872, b 3.882, c 19.989, α 90.0, β 95.5, γ 90.0
Cs 2e 0.546 0.250 0.089
Na 2e 0.181 0.250 0.362
Na 2e 0.250 0.250 0.500
Na 2e 0.681 0.750 0.362
Na 2e 0.113 0.250 0.224
Na 2e 0.613 0.750 0.224
O 2e 0.216 0.750 0.431
O 2e 0.080 0.750 0.156
O 2e 0.647 0.250 0.292
Cs has 4 O at 3.05 Å; Na has 4 O at 2.36–2.38 Å.
Volume 16.62 Å³/atom. Energy +5.2 meV/atom.
By those neighbours, the Cs polyhedra share corners and edges with one another and form sheets; the Na polyhedra share corners and edges with one another and form sheets. All the bonds between cations and anions together form sheets.

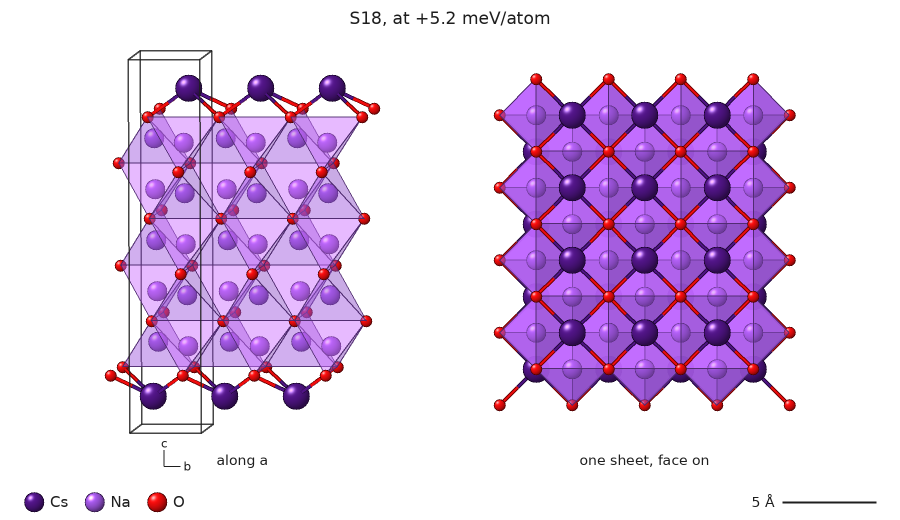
S18, at +5.2 meV/atom, seen along a (left) and as one sheet, face on (right), with its conventional cell outlined. Polyhedra are drawn round Na.

S19, with 36 atoms in the cell that was calculated:
P21/c; a 19.983, b 3.883, c 7.746, α 90.0, β 95.7, γ 90.0
Cs 4e 0.089 0.271 0.769
Na 4e 0.362 0.250 0.090
Na 4e 0.500 0.250 0.125
Na 4e 0.362 0.750 0.840
Na 4e 0.224 0.250 0.055
Na 4e 0.224 0.752 0.805
O 4e 0.431 0.750 0.108
O 4e 0.156 0.750 0.037
O 4e 0.292 0.251 0.822
Cs has 4 O at 3.00–3.11 Å; Na has 4 O at 2.36–2.38 Å.
Volume 16.61 Å³/atom. Energy +5.2 meV/atom.

S20, with 18 atoms in the cell that was calculated:
P-1; a 3.916, b 3.916, c 24.281, α 89.8, β 89.6, γ 60.0
Cs 2i 0.816 0.832 0.891
Na 2i 0.165 0.167 0.533
Na 2i 0.495 0.500 0.597
Na 2i 0.826 0.834 0.663
Na 2i 0.156 0.167 0.728
Na 2i 0.487 0.500 0.792
O 2i 0.152 0.166 0.826
O 2i 0.830 0.834 0.565
O 2i 0.491 0.501 0.695
Cs has 3 O at 2.77 Å; Na has 4 O at 2.36–2.40 Å.
Volume 17.91 Å³/atom. Energy +6.1 meV/atom.
By those neighbours, the Cs polyhedra share corners with one another and form sheets; the Na polyhedra share corners and edges with one another and form sheets. All the bonds between cations and anions together form sheets.

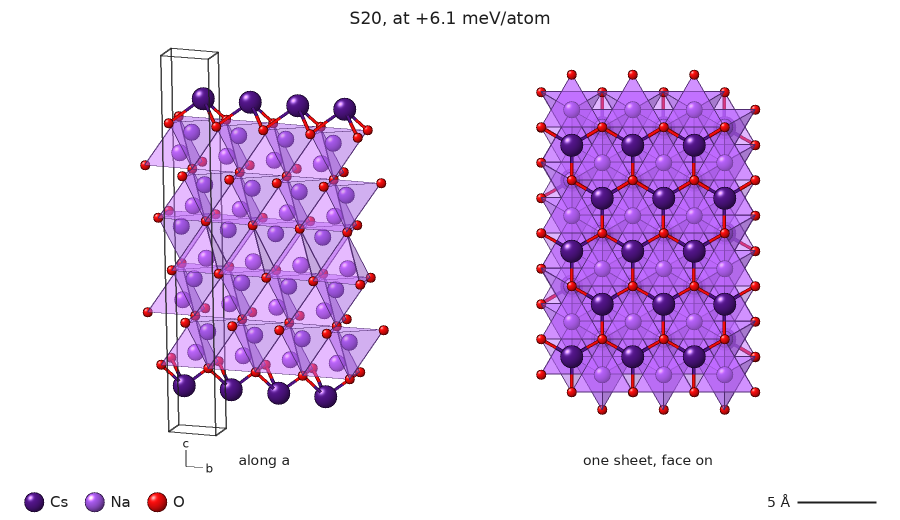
S20, at +6.1 meV/atom, seen along a (left) and as one sheet, face on (right), with its conventional cell outlined. Polyhedra are drawn round Na.

S21, with 18 atoms in the cell that was calculated:
P-1; a 3.916, b 3.916, c 24.380, α 89.2, β 89.4, γ 60.0
Cs 2i 0.180 0.195 0.110
Na 2i 0.834 0.836 0.468
Na 2i 0.503 0.507 0.403
Na 2i 0.172 0.179 0.338
Na 2i 0.841 0.850 0.273
Na 2i 0.510 0.521 0.209
O 2i 0.844 0.857 0.176
O 2i 0.169 0.172 0.435
O 2i 0.506 0.515 0.306
Cs has 3 O at 2.77 Å; Na has 4 O at 2.36–2.40 Å.
Volume 17.99 Å³/atom. Energy +6.2 meV/atom.

S22, with 18 atoms in the cell that was calculated:
P-1; a 3.916, b 3.916, c 24.299, α 88.9, β 89.6, γ 60.0
Cs 2i 0.342 0.783 0.891
Na 2i 0.667 0.163 0.533
Na 2i 0.002 0.487 0.597
Na 2i 0.337 0.812 0.663
Na 2i 0.672 0.137 0.728
Na 2i 0.007 0.462 0.792
O 2i 0.674 0.124 0.825
O 2i 0.334 0.825 0.565
O 2i 0.004 0.474 0.695
Cs has 3 O at 2.77 Å; Na has 4 O at 2.36–2.40 Å.
Volume 17.93 Å³/atom. Energy +6.2 meV/atom.

S23, with 18 atoms in the cell that was calculated:
C2; a 6.781, b 3.917, c 24.432, α 90.0, β 91.8, γ 90.0
Cs 4c 0.212 0.010 0.389
Na 4c 0.837 0.008 0.032
Na 4c 0.511 0.008 0.097
Na 4c 0.185 0.008 0.162
Na 4c 0.860 0.009 0.226
Na 4c 0.534 0.010 0.291
O 4c 0.871 0.010 0.324
O 4c 0.174 0.008 0.065
O 4c 0.523 0.009 0.194
Cs has 3 O at 2.77 Å; Na has 4 O at 2.36–2.40 Å.
Volume 18.02 Å³/atom. Energy +6.2 meV/atom.

S24, with 18 atoms in the cell that was calculated:
C2/m; a 6.782, b 3.917, c 24.425, α 90.0, β 93.0, γ 90.0
Cs 4i 0.759 0.000 0.610
Na 4i 0.161 0.000 0.968
Na 4i 0.482 0.000 0.903
Na 4i 0.803 0.000 0.838
Na 4i 0.124 0.000 0.773
Na 4i 0.445 0.000 0.709
O 4i 0.105 0.000 0.676
O 4i 0.821 0.000 0.935
O 4i 0.463 0.000 0.806
Cs has 3 O at 2.77 Å; Na has 4 O at 2.36–2.40 Å.
Volume 18.00 Å³/atom. Energy +6.2 meV/atom.

S25, with 18 atoms in the cell that was calculated:
C2/m; a 6.783, b 3.917, c 24.567, α 90.0, β 91.5, γ 90.0
Cs 4i 0.796 0.000 0.613
Na 4i 0.164 0.000 0.968
Na 4i 0.491 0.000 0.904
Na 4i 0.818 0.000 0.839
Na 4i 0.145 0.000 0.775
Na 4i 0.472 0.000 0.711
O 4i 0.135 0.000 0.678
O 4i 0.827 0.000 0.936
O 4i 0.482 0.000 0.807
Cs has 3 O at 2.77 Å; Na has 4 O at 2.36–2.40 Å.
Volume 18.12 Å³/atom. Energy +6.3 meV/atom.

S26, with 18 atoms in the cell that was calculated:
C2/m; a 6.782, b 3.917, c 24.608, α 90.0, β 93.0, γ 90.0
Cs 4i 0.260 0.000 0.613
Na 4i 0.660 0.000 0.968
Na 4i 0.982 0.000 0.904
Na 4i 0.303 0.000 0.839
Na 4i 0.624 0.000 0.775
Na 4i 0.945 0.000 0.711
O 4i 0.605 0.000 0.678
O 4i 0.321 0.000 0.936
O 4i 0.963 0.000 0.807
Cs has 3 O at 2.77 Å; Na has 4 O at 2.36–2.40 Å.
Volume 18.13 Å³/atom. Energy +6.3 meV/atom.

S27, with 18 atoms in the cell that was calculated:
P-1; a 3.915, b 3.915, c 24.494, α 88.2, β 87.1, γ 60.0
Cs 2i 0.719 0.312 0.888
Na 2i 0.157 0.665 0.532
Na 2i 0.471 0.995 0.597
Na 2i 0.785 0.324 0.662
Na 2i 0.100 0.654 0.726
Na 2i 0.414 0.984 0.790
O 2i 0.071 0.650 0.823
O 2i 0.814 0.330 0.564
O 2i 0.443 0.989 0.693
Cs has 3 O at 2.77 Å; Na has 4 O at 2.36–2.40 Å.
Volume 18.04 Å³/atom. Energy +6.3 meV/atom.

S28, with 36 atoms in the cell that was calculated:
P21/c; a 21.676, b 3.883, c 7.755, α 90.0, β 90.4, γ 90.0
Cs 4e 0.622 0.206 0.867
Na 4e 0.873 0.250 0.122
Na 4e 0.000 0.250 0.125
Na 4e 0.873 0.750 0.872
Na 4e 0.747 0.250 0.120
Na 4e 0.747 0.745 0.870
O 4e 0.937 0.750 0.124
O 4e 0.685 0.750 0.119
O 4e 0.810 0.248 0.871
Cs has 4 O at 2.96–3.17 Å; Na has 4 O at 2.36–2.38 Å.
Volume 18.13 Å³/atom. Energy +7.4 meV/atom.
By those neighbours, the Cs polyhedra share corners and edges with one another and form sheets; the Na polyhedra share corners and edges with one another and form sheets. All the bonds between cations and anions together form sheets.

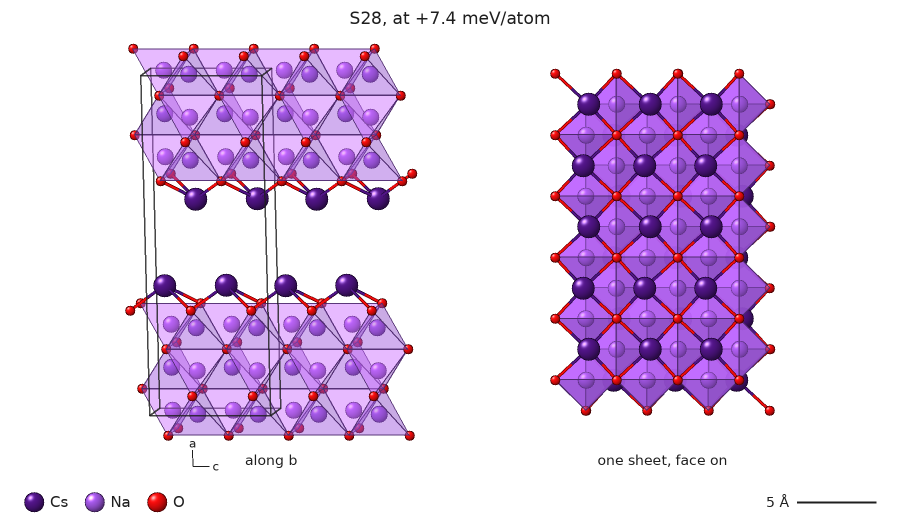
S28, at +7.4 meV/atom, seen along b (left) and as one sheet, face on (right), with its conventional cell outlined. Polyhedra are drawn round Na.

S29, with 18 atoms in the cell that was calculated:
P1; a 3.879, b 3.879, c 21.636, α 90.0, β 89.8, γ 90.0
Cs 0.829 0.689 0.622
Cs 0.313 0.188 0.378
Na 0.322 0.689 0.873
Na 0.817 0.189 0.127
Na 0.319 0.689 0.000
Na 0.819 0.189 0.000
Na 0.822 0.189 0.873
Na 0.325 0.690 0.747
Na 0.825 0.189 0.747
Na 0.317 0.688 0.127
Na 0.315 0.688 0.254
Na 0.815 0.187 0.254
O 0.320 0.189 0.937
O 0.818 0.689 0.064
O 0.327 0.190 0.684
O 0.824 0.689 0.809
O 0.316 0.188 0.191
O 0.814 0.687 0.316
Cs has 4 O at 3.05–3.06 Å; Na has 4 O at 2.36–2.38 Å.
Volume 18.08 Å³/atom. Energy +7.4 meV/atom.

S30, with 54 atoms in the cell that was calculated:
P1; a 3.911, b 6.774, c 34.445, α 92.0, β 90.1, γ 90.0
Cs 0.530 0.851 0.287
Cs 0.030 0.351 0.287
Cs 0.027 0.966 0.007
Cs 0.513 0.191 0.392
Cs 0.013 0.691 0.392
Cs 0.019 0.454 0.947
Na 0.029 0.000 0.171
Na 0.030 0.672 0.217
Na 0.029 0.325 0.124
Na 0.529 0.494 0.171
Na 0.528 0.473 0.040
Na 0.028 0.665 0.080
Na 0.529 0.820 0.127
Na 0.528 0.131 0.079
Na 0.530 0.171 0.217
Na 0.014 0.378 0.508
Na 0.014 0.719 0.554
Na 0.515 0.902 0.645
Na 0.513 0.537 0.462
Na 0.514 0.878 0.508
Na 0.015 0.061 0.600
Na 0.013 0.037 0.462
Na 0.514 0.219 0.554
Na 0.015 0.402 0.646
Na 0.515 0.560 0.600
Na 0.017 0.430 0.783
Na 0.018 0.772 0.830
Na 0.519 0.950 0.915
Na 0.516 0.585 0.737
Na 0.517 0.924 0.783
Na 0.018 0.128 0.875
Na 0.016 0.086 0.737
Na 0.518 0.266 0.828
Na 0.516 0.243 0.692
Na 0.016 0.744 0.692
Na 0.518 0.595 0.876
O 0.029 0.660 0.149
O 0.529 0.159 0.148
O 0.028 0.320 0.056
O 0.528 0.802 0.057
O 0.530 0.509 0.240
O 0.030 0.010 0.240
O 0.014 0.049 0.531
O 0.514 0.548 0.531
O 0.013 0.366 0.439
O 0.513 0.866 0.439
O 0.015 0.731 0.623
O 0.515 0.231 0.623
O 0.017 0.099 0.806
O 0.517 0.598 0.807
O 0.016 0.415 0.714
O 0.516 0.914 0.714
O 0.019 0.792 0.899
O 0.519 0.273 0.898
Cs has 3 O at 2.76–2.87 Å; Na has 3 or 4 O at 2.28–2.48 Å.
Volume 16.89 Å³/atom. Energy +10.0 meV/atom.

S31, with 54 atoms in the cell that was calculated:
P1; a 3.910, b 6.770, c 34.564, α 89.9, β 87.0, γ 90.0
Cs 0.001 0.480 0.292
Cs 0.501 0.980 0.292
Cs 0.632 0.647 0.013
Cs 0.967 0.805 0.397
Cs 0.467 0.305 0.397
Cs 0.711 0.136 0.951
Na 0.576 0.984 0.130
Na 0.554 0.651 0.177
Na 0.097 0.799 0.085
Na 0.074 0.478 0.132
Na 0.533 0.315 0.222
Na 0.596 0.333 0.086
Na 0.054 0.145 0.177
Na 0.116 0.149 0.046
Na 0.033 0.814 0.222
Na 0.415 0.637 0.512
Na 0.394 0.304 0.558
Na 0.852 0.136 0.650
Na 0.936 0.471 0.467
Na 0.915 0.137 0.512
Na 0.373 0.970 0.604
Na 0.436 0.971 0.467
Na 0.894 0.804 0.558
Na 0.352 0.636 0.650
Na 0.873 0.470 0.604
Na 0.289 0.638 0.787
Na 0.767 0.799 0.834
Na 0.227 0.635 0.918
Na 0.810 0.468 0.741
Na 0.789 0.132 0.787
Na 0.747 0.450 0.878
Na 0.310 0.969 0.741
Na 0.269 0.304 0.832
Na 0.831 0.802 0.696
Na 0.331 0.303 0.696
Na 0.246 0.984 0.879
O 0.564 0.315 0.154
O 0.065 0.814 0.153
O 0.608 0.991 0.061
O 0.107 0.474 0.063
O 0.522 0.648 0.246
O 0.022 0.147 0.246
O 0.405 0.971 0.536
O 0.905 0.471 0.536
O 0.446 0.638 0.444
O 0.946 0.138 0.444
O 0.363 0.303 0.627
O 0.863 0.803 0.627
O 0.278 0.969 0.811
O 0.779 0.468 0.810
O 0.321 0.636 0.719
O 0.821 0.135 0.719
O 0.735 0.792 0.903
O 0.237 0.310 0.901
Cs has 3 O at 2.76–2.86 Å; Na has 3 or 4 O at 2.28–2.48 Å.
Volume 16.92 Å³/atom. Energy +10.0 meV/atom.

S32, with 54 atoms in the cell that was calculated:
P1; a 3.912, b 6.770, c 34.476, α 88.0, β 89.9, γ 90.0
Cs 0.504 0.855 0.293
Cs 0.004 0.355 0.293
Cs 0.008 0.738 0.014
Cs 0.497 0.195 0.397
Cs 0.997 0.695 0.397
Cs 0.988 0.261 0.951
Na 0.006 0.380 0.130
Na 0.006 0.705 0.177
Na 0.507 0.573 0.085
Na 0.506 0.885 0.133
Na 0.005 0.033 0.223
Na 0.007 0.039 0.086
Na 0.506 0.211 0.177
Na 0.507 0.231 0.046
Na 0.505 0.534 0.223
Na 0.995 0.342 0.512
Na 0.994 0.667 0.558
Na 0.493 0.817 0.650
Na 0.496 0.516 0.467
Na 0.495 0.842 0.512
Na 0.994 0.992 0.604
Na 0.996 0.016 0.467
Na 0.494 0.167 0.558
Na 0.993 0.317 0.650
Na 0.494 0.492 0.604
Na 0.990 0.295 0.788
Na 0.990 0.620 0.835
Na 0.489 0.769 0.919
Na 0.491 0.467 0.742
Na 0.490 0.789 0.788
Na 0.989 0.960 0.879
Na 0.991 0.968 0.742
Na 0.490 0.115 0.832
Na 0.492 0.142 0.696
Na 0.992 0.642 0.696
Na 0.489 0.426 0.880
O 0.006 0.044 0.155
O 0.506 0.546 0.154
O 0.007 0.385 0.062
O 0.508 0.903 0.063
O 0.005 0.695 0.246
O 0.505 0.196 0.246
O 0.995 0.004 0.536
O 0.495 0.504 0.536
O 0.996 0.354 0.443
O 0.496 0.854 0.443
O 0.993 0.654 0.627
O 0.493 0.154 0.627
O 0.990 0.955 0.810
O 0.490 0.454 0.811
O 0.992 0.305 0.719
O 0.492 0.804 0.719
O 0.989 0.614 0.903
O 0.488 0.097 0.902
Cs has 3 O at 2.76–2.86 Å; Na has 3 or 4 O at 2.28–2.48 Å.
Volume 16.90 Å³/atom. Energy +10.1 meV/atom.

S33, with 54 atoms in the cell that was calculated:
P1; a 3.910, b 6.771, c 34.576, α 89.4, β 88.2, γ 90.0
Cs 0.708 0.652 0.710
Cs 0.208 0.152 0.710
Cs 0.130 0.801 0.988
Cs 0.466 0.414 0.603
Cs 0.966 0.914 0.603
Cs 0.119 0.283 0.050
Na 0.163 0.146 0.872
Na 0.176 0.816 0.825
Na 0.650 0.958 0.917
Na 0.664 0.641 0.869
Na 0.189 0.482 0.780
Na 0.151 0.492 0.916
Na 0.676 0.309 0.825
Na 0.640 0.305 0.956
Na 0.689 0.981 0.779
Na 0.998 0.254 0.488
Na 0.010 0.923 0.442
Na 0.536 0.762 0.351
Na 0.485 0.085 0.533
Na 0.498 0.754 0.488
Na 0.023 0.592 0.396
Na 0.985 0.585 0.533
Na 0.511 0.423 0.442
Na 0.036 0.261 0.350
Na 0.523 0.092 0.396
Na 0.074 0.267 0.213
Na 0.586 0.442 0.169
Na 0.610 0.778 0.082
Na 0.561 0.101 0.259
Na 0.574 0.773 0.213
Na 0.600 0.125 0.121
Na 0.061 0.600 0.259
Na 0.087 0.936 0.166
Na 0.549 0.431 0.305
Na 0.049 0.930 0.305
Na 0.099 0.591 0.122
O 0.170 0.479 0.848
O 0.670 0.977 0.848
O 0.144 0.149 0.940
O 0.644 0.631 0.939
O 0.196 0.817 0.756
O 0.696 0.316 0.756
O 0.004 0.588 0.465
O 0.504 0.089 0.465
O 0.978 0.250 0.557
O 0.478 0.750 0.557
O 0.030 0.927 0.373
O 0.530 0.427 0.373
O 0.080 0.604 0.191
O 0.581 0.105 0.190
O 0.055 0.265 0.282
O 0.555 0.766 0.282
O 0.606 0.452 0.099
O 0.106 0.934 0.098
Cs has 3 O at 2.76–2.87 Å; Na has 3 or 4 O at 2.28–2.48 Å.
Volume 16.94 Å³/atom. Energy +10.3 meV/atom.

S34, with 54 atoms in the cell that was calculated:
P1; a 3.907, b 6.763, c 34.805, α 88.8, β 87.5, γ 90.0
Cs 0.664 0.299 0.295
Cs 0.164 0.799 0.295
Cs 0.273 0.165 0.018
Cs 0.602 0.611 0.398
Cs 0.102 0.111 0.398
Cs 0.887 0.715 0.947
Na 0.229 0.814 0.133
Na 0.211 0.142 0.180
Na 0.747 0.004 0.088
Na 0.729 0.319 0.136
Na 0.192 0.473 0.225
Na 0.247 0.470 0.090
Na 0.711 0.647 0.180
Na 0.762 0.659 0.049
Na 0.692 0.974 0.225
Na 0.056 0.765 0.512
Na 0.038 0.093 0.558
Na 0.502 0.250 0.649
Na 0.574 0.936 0.467
Na 0.556 0.265 0.512
Na 0.020 0.421 0.603
Na 0.074 0.436 0.467
Na 0.538 0.593 0.558
Na 0.002 0.750 0.649
Na 0.520 0.921 0.603
Na 0.949 0.738 0.785
Na 0.431 0.561 0.829
Na 0.399 0.221 0.916
Na 0.467 0.906 0.739
Na 0.449 0.232 0.785
Na 0.414 0.876 0.877
Na 0.966 0.407 0.740
Na 0.931 0.066 0.832
Na 0.484 0.578 0.694
Na 0.984 0.079 0.694
Na 0.914 0.409 0.876
O 0.220 0.480 0.158
O 0.720 0.981 0.157
O 0.256 0.816 0.065
O 0.756 0.331 0.067
O 0.183 0.137 0.249
O 0.683 0.638 0.249
O 0.047 0.429 0.535
O 0.547 0.929 0.535
O 0.084 0.772 0.444
O 0.583 0.272 0.444
O 0.011 0.086 0.626
O 0.511 0.586 0.626
O 0.940 0.400 0.807
O 0.440 0.898 0.808
O 0.975 0.743 0.717
O 0.475 0.242 0.717
O 0.404 0.548 0.898
O 0.905 0.064 0.900
Cs has 3 O at 2.76–2.86 Å; Na has 3 or 4 O at 2.28–2.47 Å.
Volume 17.01 Å³/atom. Energy +10.7 meV/atom.

S35, with 36 atoms in the cell that was calculated:
P1; a 3.905, b 3.905, c 45.398, α 89.9, β 89.9, γ 60.0
Cs 0.148 0.932 0.290
Cs 0.813 0.588 0.210
Cs 0.489 0.255 0.791
Cs 0.140 0.931 0.711
Na 0.475 0.267 0.483
Na 0.809 0.600 0.448
Na 0.144 0.934 0.413
Na 0.478 0.267 0.378
Na 0.813 0.600 0.343
Na 0.147 0.921 0.157
Na 0.482 0.254 0.122
Na 0.816 0.587 0.087
Na 0.150 0.920 0.052
Na 0.484 0.254 0.018
Na 0.818 0.587 0.983
Na 0.152 0.921 0.948
Na 0.487 0.254 0.913
Na 0.821 0.588 0.878
Na 0.155 0.921 0.844
Na 0.807 0.598 0.657
Na 0.140 0.931 0.621
Na 0.474 0.265 0.587
Na 0.808 0.599 0.552
Na 0.142 0.933 0.517
O 0.480 0.266 0.326
O 0.142 0.934 0.465
O 0.811 0.600 0.396
O 0.817 0.587 0.035
O 0.480 0.255 0.175
O 0.149 0.920 0.105
O 0.822 0.588 0.826
O 0.485 0.254 0.965
O 0.154 0.921 0.896
O 0.475 0.266 0.535
O 0.473 0.264 0.675
O 0.807 0.598 0.604
Cs has 3 O at 2.76–2.77 Å; Na has 3 or 4 O at 2.36–2.40 Å.
Volume 16.65 Å³/atom. Energy +11.2 meV/atom.

S36, with 36 atoms in the cell that was calculated:
P1; a 3.904, b 3.904, c 45.441, α 89.4, β 89.4, γ 60.0
Cs 0.078 0.193 0.708
Cs 0.386 0.509 0.789
Cs 0.680 0.808 0.208
Cs 0.112 0.221 0.289
Na 0.763 0.873 0.516
Na 0.426 0.537 0.551
Na 0.089 0.202 0.586
Na 0.752 0.867 0.621
Na 0.416 0.531 0.655
Na 0.047 0.171 0.842
Na 0.711 0.835 0.876
Na 0.374 0.498 0.911
Na 0.037 0.162 0.946
Na 0.700 0.826 0.981
Na 0.363 0.490 0.016
Na 0.027 0.154 0.050
Na 0.690 0.818 0.085
Na 0.354 0.482 0.120
Na 0.018 0.145 0.155
Na 0.443 0.550 0.342
Na 0.109 0.213 0.378
Na 0.772 0.877 0.412
Na 0.436 0.542 0.447
Na 0.099 0.207 0.482
O 0.747 0.863 0.673
O 0.094 0.205 0.534
O 0.421 0.535 0.603
O 0.368 0.494 0.963
O 0.716 0.839 0.824
O 0.042 0.166 0.894
O 0.350 0.478 0.173
O 0.695 0.822 0.033
O 0.022 0.150 0.103
O 0.768 0.875 0.464
O 0.777 0.886 0.324
O 0.440 0.545 0.395
Cs has 3 O at 2.76–2.78 Å; Na has 3 or 4 O at 2.36–2.40 Å.
Volume 16.66 Å³/atom. Energy +11.3 meV/atom.

S37, with 36 atoms in the cell that was calculated:
P1; a 3.904, b 3.904, c 45.476, α 89.0, β 89.1, γ 60.0
Cs 0.077 0.065 0.708
Cs 0.382 0.393 0.789
Cs 0.676 0.657 0.208
Cs 0.131 0.122 0.289
Na 0.768 0.759 0.517
Na 0.430 0.421 0.551
Na 0.092 0.083 0.586
Na 0.754 0.745 0.621
Na 0.417 0.406 0.655
Na 0.043 0.051 0.842
Na 0.706 0.712 0.877
Na 0.369 0.373 0.911
Na 0.032 0.034 0.946
Na 0.695 0.695 0.981
Na 0.359 0.355 0.016
Na 0.023 0.016 0.051
Na 0.687 0.677 0.085
Na 0.351 0.338 0.120
Na 0.015 0.998 0.155
Na 0.458 0.449 0.342
Na 0.120 0.111 0.378
Na 0.783 0.773 0.412
Na 0.445 0.435 0.447
Na 0.106 0.097 0.482
O 0.748 0.737 0.673
O 0.099 0.090 0.534
O 0.423 0.414 0.603
O 0.364 0.365 0.964
O 0.712 0.721 0.824
O 0.037 0.043 0.894
O 0.347 0.329 0.173
O 0.691 0.686 0.033
O 0.019 0.007 0.103
O 0.776 0.766 0.464
O 0.794 0.785 0.324
O 0.452 0.442 0.395
Cs has 3 O at 2.76–2.77 Å; Na has 3 or 4 O at 2.36–2.40 Å.
Volume 16.67 Å³/atom. Energy +11.4 meV/atom.

S38, with 36 atoms in the cell that was calculated:
P1; a 3.903, b 3.904, c 45.470, α 88.6, β 88.7, γ 60.0
Cs 0.999 0.738 0.290
Cs 0.505 0.230 0.209
Cs 0.239 0.982 0.790
Cs 0.931 0.653 0.710
Na 0.301 0.033 0.482
Na 0.640 0.373 0.447
Na 0.979 0.713 0.413
Na 0.318 0.053 0.378
Na 0.657 0.394 0.343
Na 0.849 0.573 0.156
Na 0.188 0.913 0.121
Na 0.527 0.253 0.086
Na 0.865 0.594 0.051
Na 0.203 0.935 0.017
Na 0.541 0.277 0.982
Na 0.880 0.617 0.947
Na 0.218 0.958 0.912
Na 0.557 0.298 0.878
Na 0.896 0.638 0.843
Na 0.607 0.330 0.657
Na 0.946 0.671 0.621
Na 0.284 0.012 0.587
Na 0.623 0.352 0.552
Na 0.962 0.693 0.517
O 0.326 0.064 0.325
O 0.970 0.703 0.465
O 0.649 0.383 0.395
O 0.534 0.265 0.034
O 0.179 0.904 0.174
O 0.857 0.583 0.104
O 0.566 0.308 0.825
O 0.210 0.947 0.965
O 0.888 0.628 0.895
O 0.292 0.022 0.535
O 0.270 0.993 0.675
O 0.615 0.341 0.604
Cs has 3 O at 2.76–2.77 Å; Na has 3 or 4 O at 2.36–2.40 Å.
Volume 16.67 Å³/atom. Energy +11.4 meV/atom.

S39, with 36 atoms in the cell that was calculated:
P1; a 3.903, b 3.904, c 45.503, α 89.1, β 89.4, γ 60.0
Cs 0.149 0.035 0.710
Cs 0.320 0.418 0.790
Cs 0.641 0.681 0.209
Cs 0.160 0.107 0.290
Na 0.824 0.734 0.518
Na 0.490 0.395 0.553
Na 0.155 0.056 0.587
Na 0.820 0.717 0.622
Na 0.485 0.378 0.657
Na 0.984 0.076 0.843
Na 0.649 0.737 0.878
Na 0.315 0.397 0.912
Na 0.980 0.058 0.947
Na 0.645 0.719 0.982
Na 0.311 0.380 0.017
Na 0.976 0.041 0.052
Na 0.642 0.703 0.086
Na 0.308 0.364 0.121
Na 0.975 0.025 0.156
Na 0.494 0.431 0.344
Na 0.162 0.089 0.379
Na 0.827 0.751 0.413
Na 0.493 0.412 0.448
Na 0.159 0.073 0.483
O 0.817 0.708 0.674
O 0.157 0.064 0.535
O 0.488 0.386 0.605
O 0.312 0.388 0.965
O 0.652 0.745 0.825
O 0.982 0.067 0.895
O 0.308 0.355 0.174
O 0.644 0.711 0.034
O 0.975 0.034 0.104
O 0.826 0.742 0.466
O 0.827 0.768 0.326
O 0.494 0.420 0.396
Cs has 3 O at 2.76–2.77 Å; Na has 3 or 4 O at 2.36–2.40 Å.
Volume 16.68 Å³/atom. Energy +11.5 meV/atom.

S40, with 36 atoms in the cell that was calculated:
P1; a 3.904, b 3.904, c 45.840, α 87.7, β 89.5, γ 60.0
Cs 0.843 0.880 0.294
Cs 0.679 0.038 0.205
Cs 0.272 0.937 0.790
Cs 0.916 0.646 0.711
Na 0.208 0.107 0.485
Na 0.536 0.459 0.450
Na 0.864 0.812 0.416
Na 0.191 0.164 0.381
Na 0.518 0.517 0.347
Na 0.003 0.401 0.153
Na 0.330 0.754 0.119
Na 0.658 0.106 0.084
Na 0.985 0.459 0.049
Na 0.313 0.811 0.015
Na 0.640 0.164 0.980
Na 0.967 0.516 0.946
Na 0.294 0.869 0.911
Na 0.621 0.222 0.877
Na 0.948 0.574 0.842
Na 0.573 0.343 0.658
Na 0.899 0.698 0.622
Na 0.226 0.050 0.588
Na 0.554 0.402 0.554
Na 0.881 0.755 0.519
O 0.182 0.193 0.329
O 0.872 0.783 0.467
O 0.527 0.488 0.398
O 0.649 0.135 0.032
O 0.339 0.725 0.171
O 0.994 0.430 0.101
O 0.611 0.251 0.825
O 0.303 0.840 0.963
O 0.957 0.545 0.894
O 0.217 0.078 0.537
O 0.243 0.999 0.676
O 0.563 0.373 0.605
Cs has 3 O at 2.76–2.77 Å; Na has 3 or 4 O at 2.36–2.40 Å.
Volume 16.79 Å³/atom. Energy +11.9 meV/atom.

S41, with 54 atoms in the cell that was calculated:
P1; a 3.904, b 6.753, c 36.165, α 88.1, β 90.0, γ 90.0
Cs 0.476 0.155 0.296
Cs 0.476 0.537 0.031
Cs 0.976 0.656 0.296
Cs 0.483 0.809 0.397
Cs 0.983 0.309 0.397
Cs 0.982 0.546 0.925
Na 0.976 0.011 0.186
Na 0.976 0.335 0.230
Na 0.976 0.685 0.143
Na 0.476 0.506 0.186
Na 0.976 0.370 0.098
Na 0.476 0.180 0.142
Na 0.476 0.843 0.099
Na 0.976 0.031 0.058
Na 0.476 0.834 0.230
Na 0.983 0.622 0.507
Na 0.983 0.281 0.551
Na 0.482 0.098 0.639
Na 0.483 0.464 0.464
Na 0.483 0.122 0.507
Na 0.983 0.939 0.595
Na 0.983 0.964 0.464
Na 0.483 0.781 0.551
Na 0.982 0.598 0.639
Na 0.483 0.439 0.595
Na 0.982 0.571 0.770
Na 0.982 0.230 0.815
Na 0.482 0.051 0.898
Na 0.482 0.416 0.726
Na 0.482 0.076 0.770
Na 0.982 0.878 0.857
Na 0.982 0.915 0.726
Na 0.482 0.735 0.813
Na 0.482 0.757 0.682
Na 0.982 0.256 0.682
Na 0.482 0.404 0.858
O 0.976 0.346 0.164
O 0.476 0.845 0.165
O 0.976 0.701 0.077
O 0.476 0.186 0.076
O 0.476 0.496 0.252
O 0.976 0.997 0.252
O 0.983 0.952 0.529
O 0.483 0.452 0.529
O 0.983 0.635 0.441
O 0.483 0.135 0.441
O 0.982 0.269 0.617
O 0.482 0.769 0.617
O 0.982 0.903 0.791
O 0.482 0.404 0.792
O 0.982 0.585 0.704
O 0.482 0.086 0.704
O 0.982 0.213 0.880
O 0.482 0.728 0.879
Cs has 3 O at 2.76–2.83 Å; Na has 3 or 4 O at 2.30–2.46 Å.
Volume 17.65 Å³/atom. Energy +12.5 meV/atom.

S42, with 54 atoms in the cell that was calculated:
P1; a 3.906, b 6.755, c 36.025, α 88.6, β 90.0, γ 90.0
Cs 0.496 0.851 0.305
Cs 0.497 0.220 0.038
Cs 0.997 0.720 0.038
Cs 0.492 0.182 0.402
Cs 0.992 0.680 0.402
Cs 0.992 0.282 0.932
Na 0.997 0.370 0.148
Na 0.997 0.698 0.192
Na 0.497 0.546 0.105
Na 0.497 0.875 0.149
Na 0.996 0.015 0.237
Na 0.997 0.044 0.105
Na 0.497 0.203 0.194
Na 0.996 0.356 0.277
Na 0.496 0.543 0.236
Na 0.992 0.334 0.512
Na 0.992 0.662 0.556
Na 0.492 0.818 0.644
Na 0.492 0.506 0.469
Na 0.492 0.834 0.512
Na 0.992 0.990 0.600
Na 0.992 0.007 0.469
Na 0.492 0.162 0.556
Na 0.992 0.318 0.644
Na 0.492 0.490 0.600
Na 0.992 0.304 0.776
Na 0.992 0.632 0.821
Na 0.492 0.786 0.904
Na 0.492 0.473 0.732
Na 0.492 0.799 0.776
Na 0.993 0.972 0.864
Na 0.992 0.974 0.732
Na 0.492 0.127 0.819
Na 0.492 0.146 0.688
Na 0.992 0.646 0.688
Na 0.492 0.444 0.864
O 0.997 0.036 0.171
O 0.497 0.537 0.171
O 0.997 0.381 0.083
O 0.497 0.882 0.083
O 0.996 0.685 0.259
O 0.496 0.200 0.260
O 0.992 0.998 0.535
O 0.492 0.498 0.535
O 0.992 0.343 0.447
O 0.492 0.842 0.446
O 0.992 0.654 0.623
O 0.492 0.154 0.623
O 0.992 0.966 0.798
O 0.492 0.465 0.799
O 0.992 0.310 0.710
O 0.492 0.810 0.710
O 0.992 0.629 0.887
O 0.493 0.115 0.886
Cs has 3 O at 2.75–2.83 Å; Na has 3 or 4 O at 2.30–2.47 Å.
Volume 17.60 Å³/atom. Energy +12.8 meV/atom.

The lowest state's formation energy from the elements is -1.351 eV per atom. It lies at +4.1 meV/atom against the lowest mixture of the competing phases that were tried. At 0 K in this potential, CsNa5O3 is unstable against decomposition into Cs2O and Na2O. In this potential, at 100 and 200 K CsNa5O3 is within 5 meV/atom of Cs2O and Na2O, which is taken as too close to call; at 300, 450, 600, 750 and 900 K it is unstable, and would split into Cs2O and Na2O.
